# Isotope shifts of the vibrations: Na4Li4In5Cu5P6, polymorph S4

The nominal charges in Na4Li4In5Cu5P6 are Na +1, Li +1, In +1, Cu +1 and P -3.

The state of this polymorph that was run is S3.

The modes are from r²SCAN+rVV10, in our DFT code. The log of the vibrations tells of the occupations.

Changing an isotope changes the masses and leaves the force constants alone, so the shifts show which atoms each line belongs to. The dynamical matrix was built again from the force constants that were calculated for the vibrations at Γ, with each of the elements below in turn given another mass, and modes were paired by the overlap of their eigenvectors. A star marks a pair whose squared overlap is under 0.7, where the new mass mixes neighbouring modes and the shift means little. The masses are physical constants.

| Element | Usual mass (amu) | Substituted mass (amu) |
| --- | --- | --- |
| Li | 6.940 | 6.015 |
| Cu | 63.546 | 64.928 |

| cm⁻¹ | Symmetry | Li's share (%), and shift with ⁶Li (cm⁻¹) | Cu's share (%), and shift with ⁶⁵Cu (cm⁻¹) |
| --- | --- | --- | --- |
| 34.4 | A | 1, 0.02 | 9, -0.03 |
| 40.4 | A | 1, 0.02 | 17, -0.08 |
| 46.8 | A | 2, 0.05 | 31, -0.16 |
| 48.3 | A | 1, 0.03 | 31, -0.17 |
| 50.3 | A | 1, 0.04 | 45, -0.24 |
| 52.0 | A | 2, 0.08 | 39, -0.22 |
| 53.9 | A | 2, 0.07 | 37, -0.22 |
| 55.7 | A | 1, 0.05 | 30, -0.18 |
| 58.1 | A | 3, 0.10 | 15, -0.10 |
| 58.4 | A | 1, 0.04 | 23, -0.14 |
| 59.1 | A | 2, 0.06 | 28, -0.18 |
| 61.2 | A | 1, 0.05 | 19, -0.13 |
| 62.9 | A | 2, 0.07 | 26, -0.18 |
| 67.2 | A | 1, 0.04 | 44, -0.32 |
| 69.3 | A | 2, 0.10 | 43, -0.33 |
| 70.8 | A | 1, 0.04 | 41, -0.33 |
| 71.0 | A | 1, 0.04 | 18, -0.12 |
| 72.2 | A | 1, 0.03 | 26, -0.20 |
| 75.9 | A | 1, 0.05 | 46, -0.38 |
| 76.8 | A | 1, 0.07 | 38, -0.31 |
| 78.5 | A | 2, 0.10 | 34, -0.29 |
| 80.6 | A | 1, 0.07 | 36, -0.31 |
| 81.7 | A | 2, 0.08 | 48, -0.43 |
| 84.4 | A | 1, 0.07 | 37, -0.34 |
| 86.7 | A | 1, 0.04 | 32, -0.30 |
| 88.7 | A | 1, 0.05 | 39, -0.40 |
| 89.0 | A | 1, 0.06 | 28, -0.28 |
| 89.3 | A | 2, 0.09 | 45, -0.42 |
| 90.4 | A | 1, 0.06 | 55, -0.53 |
| 91.9 | A | 1, 0.07 | 33, -0.31 |
| 94.5 | A | 1, 0.03 | 56, -0.57 |
| 95.5 | A | 1, 0.04 | 50, -0.52 |
| 98.7 | A | 0, 0.03 | 17, -0.17 |
| 102.2 | A | 1, 0.09 | 44, -0.50 |
| 103.7 | A | 2, 0.15 | 65, -0.72 |
| 105.9 | A | 2, 0.14 | 42, -0.48 |
| 107.9 | A | 1, 0.05 | 32, -0.38 |
| 110.2 | A | 2, 0.15 | 47, -0.57 |
| 111.3 | A | 1, 0.09 | 41, -0.47 |
| 113.4 | A | 2, 0.12 | 25, -0.35 |
| 114.0 | A | 1, 0.10 | 33, -0.36 |
| 116.5 | A | 2, 0.15 | 15, -0.19 |
| 118.4 | A | 1, 0.08 | 33, -0.43 |
| 119.1 | A | 2, 0.19 | 46, -0.58 |
| 121.8 | A | 2, 0.19 | 21, -0.27 |
| 123.7 | A | 1, 0.07 | 52, -0.69 |
| 125.5 | A | 1, 0.09 | 35, -0.48 |
| 128.1 | A | 2, 0.18 | 31, -0.47 |
| 130.0 | A | 1, 0.10 | 24, -0.35 |
| 131.2 | A | 2, 0.21 | 41, -0.56 |
| 132.1 | A | 2, 0.13 | 42, -0.57 |
| 135.2 | A | 1, 0.10 | 22, -0.32 |
| 135.5 | A | 1, 0.07 | 13, -0.18 |
| 137.6 | A | 1, 0.13 | 31, -0.45 |
| 138.7 | A | 1, 0.12 | 32, -0.48 |
| 140.0 | A | 2, 0.18 | 31, -0.48 |
| 143.8 | A | 1, 0.11 | 36, -0.53 |
| 144.3 | A | 1, 0.10 | 11, -0.16 |
| 145.5 | A | 1, 0.07 | 8, -0.11 |
| 149.6 | A | 1, 0.13 | 28, -0.48 |
| 152.7 | A | 2, 0.20 | 36, -0.59 |
| 155.6 | A | 3, 0.30 | 15, -0.24 |
| 156.7 | A | 2, 0.26 | 24, -0.40 |
| 158.4 | A | 3, 0.31 | 2, -0.03 |
| 161.4 | A | 2, 0.23 | 42, -0.75 |
| 164.6 | A | 2, 0.19 | 19, -0.37 |
| 165.2 | A | 2, 0.21 | 43, -0.80 |
| 165.8 | A | 3, 0.35 | 19, -0.29 |
| 167.1 | A | 4, 0.36 | 31, -0.53 |
| 168.9 | A | 5, 0.56 | 35, -0.63 |
| 169.8 | A | 2, 0.24 | 14, -0.23 |
| 171.5 | A | 4, 0.51 | 4, -0.07 |
| 175.4 | A | 5, 0.52 | 17, -0.45 |
| 176.1 | A | 5, 0.49 | 33, -0.51 |
| 178.5 | A | 3, 0.34 | 14, -0.28 |
| 180.7 | A | 6, 0.59 | 40, -0.73 |
| 185.6 | A | 9, 0.84* | 15, -0.43 |
| 186.6 | A | 3, 0.55* | 25, -0.40 |
| 188.0 | A | 5, 0.52 | 10, -0.19 |
| 190.4 | A | 3, 0.35 | 48, -1.03 |
| 191.9 | A | 6, 0.67 | 12, -0.21 |
| 196.0 | A | 4, 0.42 | 32, -0.63 |
| 200.3 | A | 17, 1.84 | 2, -0.05 |
| 203.7 | A | 2, 0.17 | 8, -0.17 |
| 206.4 | A | 20, 1.46* | 4, -0.09 |
| 208.3 | A | 6, 0.94 | 10, -0.21 |
| 214.2 | A | 49, 9.44* | 12, -0.26 |
| 218.1 | A | 20, 1.13* | 3, -0.08 |
| 219.4 | A | 53, 11.32* | 4, -0.08 |
| 224.1 | A | 83, 14.11* | 2, -0.04 |
| 225.6 | A | 16, 0.59* | 4, -0.08 |
| 228.5 | A | 7, 0.25 | 4, -0.10 |
| 236.1 | A | 50, 10.92* | 4, -0.11 |
| 237.0 | A | 24, 2.15* | 15, -0.34 |
| 240.5 | A | 18, 2.28 | 8, -0.29 |
| 241.9 | A | 28, 4.06 | 25, -0.58 |
| 245.1 | A | 33, 2.37* | 10, -0.26 |
| 246.4 | A | 38, 7.99* | 7, -0.17 |
| 249.4 | A | 37, 4.12* | 15, -0.40 |
| 250.6 | A | 40, 6.90* | 8, -0.20 |
| 254.9 | A | 36, 3.43* | 6, -0.17 |
| 255.1 | A | 42, 8.87* | 6, -0.16 |
| 259.8 | A | 32, 10.41* | 8, -0.23 |
| 261.0 | A | 4, 1.07 | 14, -0.41 |
| 262.0 | A | 17, 2.77* | 5, -0.14 |
| 265.8 | A | 5, 1.58 | 10, -0.27 |
| 271.2 | A | 18, 2.71 | 10, -0.31 |
| 271.9 | A | 11, 4.01 | 1, -0.02 |
| 277.8 | A | 6, 1.33 | 2, -0.06 |
| 279.3 | A | 14, 2.70 | 6, -0.16 |
| 282.2 | A | 34, 3.95* | 7, -0.23 |
| 283.0 | A | 33, 9.80* | 7, -0.23 |
| 283.1 | A | 3, 0.10 | 2, -0.04 |
| 286.5 | A | 29, 4.60* | 10, -0.29 |
| 291.3 | A | 18, 4.07* | 13, -0.42 |
| 293.1 | A | 29, 6.79* | 9, -0.27 |
| 302.2 | A | 17, 2.42 | 6, -0.19 |
| 304.8 | A | 43, 14.62* | 9, -0.29 |
| 308.7 | A | 22, 2.16* | 9, -0.28 |
| 309.0 | A | 60, 11.99 | 2, -0.07 |
| 312.6 | A | 10, 1.17 | 6, -0.20 |
| 319.1 | A | 11, 1.47 | 1, -0.04 |
| 323.9 | A | 63, 17.21* | 4, -0.12 |
| 324.9 | A | 41, 13.77 | 15, -0.52 |
| 329.3 | A | 43, 11.00* | 5, -0.19 |
| 330.9 | A | 46, 2.40* | 9, -0.31 |
| 335.3 | A | 48, 19.26* | 6, -0.19 |
| 337.4 | A | 40, 14.14* | 6, -0.23 |
| 351.1 | A | 44, 12.92 | 8, -0.31 |
| 355.5 | A | 86, 23.41 | 1, -0.04 |
| 365.8 | A | 63, 22.33* | 1, -0.03 |
| 371.7 | A | 88, 25.35 | 3, -0.12 |
| 373.6 | A | 5, 0.33 | 26, -1.05 |
| 375.3 | A | 15, -0.39* | 6, -0.21 |
| 382.2 | A | 85, 25.21 | 3, -0.10 |
| 386.9 | A | 87, 26.06 | 1, -0.06 |
| 402.2 | A | 87, 26.45 | 1, -0.03 |
| 416.0 | A | 77, 24.34 | 0, -0.02 |
| 418.7 | A | 88, 28.01 | 2, -0.10 |
| 446.4 | A | 93, 31.10 | 2, -0.12 |
| 464.1 | A | 88, 30.58 | 0, 0.00 |

For a small change of mass, or a mode that the element dominates, and unless the mode mixes with a near one of its own symmetry, a shift is close to ω[√(1 − s(1 − m/m′)) − 1], where m and m′ are the two masses and s is the element's share of the kinetic energy. That is exact for a diatomic molecule, and for any mode to first order in the change of mass. For the mode at 446 cm⁻¹ (A) with ⁶Li that is 446.4 × [√(1 − 0.933 × -0.1538) − 1] = 30.95 cm⁻¹, against 31.10 from the whole matrix. The shifts are harmonic, and leave out the change of volume and the disorder of a mixture of isotopes.

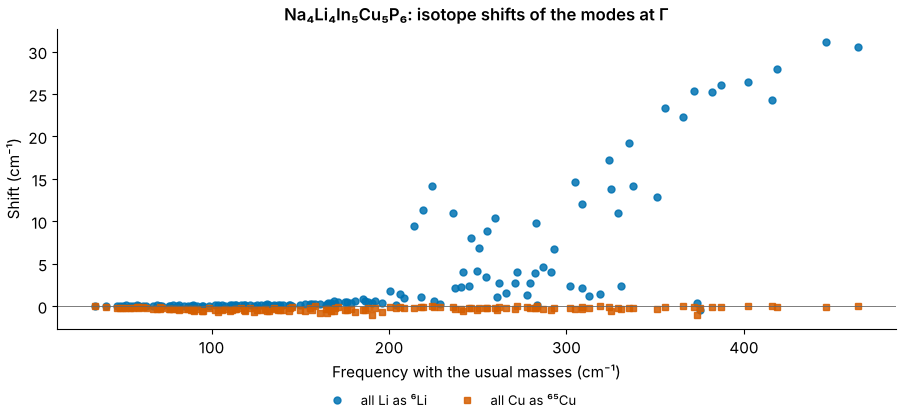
How far each real mode at Γ of polymorph S4 of Na4Li4In5Cu5P6 moves when all atoms of one element are given another isotope's mass.
